# Carrier masses and polarons: ErCrInO5, polymorph F1

The bands are VASP's, in r²SCAN, with a Hubbard U where the polymorph has one.

The nominal charges in ErCrInO5 are Er +3, Cr +6, In +1 and O -2.

## Carrier masses and polarons of ErCrInO5 (F1)

The values are those of state F1-1, which stands for the polymorph.

### The bands

The cell, in Å, is the one relaxed in r²SCAN+rVV10, with 32 atoms. Tensors below are in its Cartesian frame, directions in square brackets are the nearest short multiples of its vectors, within 8°, and k-points are fractions of its reciprocal vectors.

```
    5.8925     0.0000     0.0000
    0.0000     7.6239     0.0000
    0.0000     0.0000     8.4399
```

The density was found in r²SCAN+U without spin–orbit coupling, in VASP, with plane waves to 500 eV on a 5×4×3 mesh. rVV10, which serves the forces, is left out. U − J is 1.8 eV on Cr d, as fixed by matching half of HSE06's gap in this compound. The moments were started parallel, which needn't be the lowest order, and the cell ended with 8.0 μB. That state is kept at every temperature. That parts the two spins' edges by 403 meV for holes and over 1.2 eV for electrons. Once heat disorders the moments both spins would count alike, which can double a band's effective density of states and add up to (k/e) ln 2 to the size of its Seebeck coefficient.

VASP printed these iterations, with the energy, its change and the residuals:

```
       N       E                     dE             d eps       ncg     rms          rms(c)
DAV:   1     0.823307060538E+04    0.82331E+04   -0.66935E+04 19263   0.526E+03
DAV:   2     0.333976581023E+04   -0.48933E+04   -0.44162E+04 16764   0.192E+03
DAV:   3     0.816844080035E+03   -0.25229E+04   -0.23890E+04 20367   0.991E+02
DAV:   4    -0.127468167696E+03   -0.94431E+03   -0.86899E+03 23268   0.724E+02
DAV:   5    -0.443266909103E+03   -0.31580E+03   -0.29716E+03 21672   0.540E+02
DAV:   6    -0.571444410209E+03   -0.12818E+03   -0.12243E+03 23760   0.344E+02    0.108E+02
DAV:   7    -0.476415052184E+03    0.95029E+02   -0.46539E+02 22416   0.258E+02    0.627E+01
DAV:   8    -0.482351256746E+03   -0.59362E+01   -0.18413E+02 23728   0.130E+02    0.407E+01
DAV:   9    -0.487091139647E+03   -0.47399E+01   -0.65884E+01 23728   0.814E+01    0.306E+01
DAV:  10    -0.490120639091E+03   -0.30295E+01   -0.43370E+01 23760   0.581E+01    0.149E+01
DAV:  11    -0.491658307814E+03   -0.15377E+01   -0.16767E+01 23648   0.465E+01    0.119E+01
DAV:  12    -0.492159083752E+03   -0.50078E+00   -0.63282E+00 23760   0.178E+01    0.853E+00
DAV:  13    -0.492191036965E+03   -0.31953E-01   -0.34153E+00 23760   0.162E+01    0.501E+00
DAV:  14    -0.492372670832E+03   -0.18163E+00   -0.19875E+00 23608   0.987E+00    0.266E+00
DAV:  15    -0.492454589915E+03   -0.81919E-01   -0.75511E-01 23600   0.667E+00    0.125E+00
DAV:  16    -0.492474765540E+03   -0.20176E-01   -0.32734E-01 23368   0.404E+00    0.524E-01
DAV:  17    -0.492491637508E+03   -0.16872E-01   -0.16152E-01 23512   0.237E+00    0.282E-01
DAV:  18    -0.492499652497E+03   -0.80150E-02   -0.83025E-02 21392   0.165E+00    0.228E-01
DAV:  19    -0.492504204420E+03   -0.45519E-02   -0.43010E-02 22088   0.131E+00    0.150E-01
DAV:  20    -0.492506290973E+03   -0.20866E-02   -0.22509E-02 17832   0.939E-01    0.820E-02
DAV:  21    -0.492507513143E+03   -0.12222E-02   -0.11531E-02 17216   0.619E-01    0.476E-02
DAV:  22    -0.492508070331E+03   -0.55719E-03   -0.58177E-03 14896   0.384E-01    0.252E-02
DAV:  23    -0.492508388039E+03   -0.31771E-03   -0.30136E-03 13456   0.321E-01    0.319E-02
DAV:  24    -0.492508531079E+03   -0.14304E-03   -0.15628E-03 12728   0.226E-01    0.122E-02
DAV:  25    -0.492508619815E+03   -0.88736E-04   -0.80989E-04 12112   0.190E-01    0.155E-02
DAV:  26    -0.492508657918E+03   -0.38103E-04   -0.42388E-04 11544   0.146E-01    0.650E-03
DAV:  27    -0.492508683572E+03   -0.25654E-04   -0.22024E-04 10952   0.140E-01    0.882E-03
DAV:  28    -0.492508694739E+03   -0.11167E-04   -0.11984E-04 10592   0.103E-01    0.570E-03
DAV:  29    -0.492508702573E+03   -0.78342E-05   -0.62129E-05 10104   0.115E-01    0.438E-03
DAV:  30    -0.492508706702E+03   -0.41289E-05   -0.35930E-05  9688   0.837E-02
   1 F= -.49250871E+03 E0= -.49250871E+03  d E =-.113774E-37  mag=     8.0000
```

Transport needs the bands' slopes within a few kT of each edge, which a uniform mesh smooths over where a valley is narrow. So the levels were found on an 8×6×6 mesh, and its spacing was then halved, up to three times, wherever a band bends sharply near an edge. That gave 87 distinct k-points, 80 of them on the uniform mesh. 24 valence and 4 conduction levels come within 1.2 eV of the edges, and BoltzTraP2 fitted each by a Fourier series that reaches 93 Å in real space. The density, the levels and the fit took 4475 s on 16 CPUs (AMD EPYC).

These are the levels in eV that VASP returned at those k-points, beginning with the nearest to either edge. V1 is the highest valence level and C1 the lowest conduction level.

| k | V3 | V2 | V1 | C1 | C2 | C3 |
| --- | --- | --- | --- | --- | --- | --- |
| (0.5, 0, 0) | 3.7913 | 3.8238 | 4.0254 | 5.4152 | 5.5885 | 5.6699 |
| (0, 0, 0) | 3.8763 | 4.0214 | 4.1944 | 5.5977 | 5.6474 | 5.6601 |
| (0, 0.167, 0) | 3.8565 | 4.0233 | 4.1929 | 5.6190 | 5.6350 | 5.6681 |
| (0, 0.333, 0) | 3.8547 | 4.0135 | 4.1905 | 5.6200 | 5.6730 | 5.6743 |
| (0, 0.5, 0) | 3.8672 | 4.0030 | 4.1892 | 5.6136 | 5.6759 | 5.7203 |
| (0.5, 0.167, 0) | 3.8263 | 3.8459 | 4.0190 | 5.4281 | 5.5825 | 5.6638 |
| (0.5, 0, 0.167) | 3.8351 | 3.8424 | 4.0391 | 5.4320 | 5.5807 | 5.6844 |
| (0, 0, 0.167) | 3.8620 | 4.0171 | 4.1735 | 5.6222 | 5.6566 | 5.6674 |
| (0, 0.167, 0.167) | 3.8611 | 4.0267 | 4.1727 | 5.6402 | 5.6449 | 5.6742 |
| (0, 0.333, 0.167) | 3.8870 | 4.0283 | 4.1714 | 5.6305 | 5.6784 | 5.6863 |
| (0, 0.5, 0.167) | 3.9084 | 4.0221 | 4.1707 | 5.6244 | 5.6793 | 5.7264 |
| (0.375, 0, 0) | 3.8362 | 3.8999 | 4.0301 | 5.4397 | 5.5887 | 5.6684 |
| (0.5, 0.167, 0.167) | 3.8623 | 3.8631 | 4.0354 | 5.4435 | 5.5760 | 5.6780 |
| (0.375, 0.167, 0) | 3.8483 | 3.9080 | 4.0242 | 5.4519 | 5.5825 | 5.6663 |
| (0.375, 0, 0.167) | 3.8460 | 3.9087 | 4.0436 | 5.4560 | 5.5845 | 5.6828 |
| (0.5, 0.333, 0) | 3.8833 | 3.8983 | 4.0056 | 5.4635 | 5.5608 | 5.6535 |
| (0.375, 0.167, 0.167) | 3.8585 | 3.9179 | 4.0409 | 5.4668 | 5.5797 | 5.6802 |
| (0.125, 0, 0) | 3.8943 | 4.0250 | 4.1425 | 5.5655 | 5.6408 | 5.6554 |
| (0.125, 0.167, 0) | 3.8912 | 4.0245 | 4.1412 | 5.5809 | 5.6298 | 5.6654 |
| (0.125, 0.333, 0) | 3.8734 | 4.0169 | 4.1397 | 5.6017 | 5.6252 | 5.6859 |
| (0.125, 0.5, 0) | 3.8649 | 4.0091 | 4.1393 | 5.6001 | 5.6334 | 5.7094 |
| (0.5, 0, 0.333) | 3.8716 | 3.8953 | 4.0282 | 5.4729 | 5.5572 | 5.7142 |
| (0.5, 0.333, 0.167) | 3.8951 | 3.8968 | 4.0273 | 5.4751 | 5.5583 | 5.6673 |
| (0.5, 0.167, 0.333) | 3.8797 | 3.9141 | 4.0314 | 5.4811 | 5.5563 | 5.7083 |
| (0.375, 0.333, 0) | 3.8889 | 3.9295 | 4.0137 | 5.4836 | 5.5644 | 5.6615 |
| (0.125, 0, 0.167) | 3.8768 | 4.0273 | 4.1239 | 5.5847 | 5.6468 | 5.6688 |
| (0.125, 0.167, 0.167) | 3.8831 | 4.0318 | 4.1237 | 5.5962 | 5.6383 | 5.6769 |
| (0.125, 0.333, 0.167) | 3.8860 | 4.0343 | 4.1228 | 5.6107 | 5.6339 | 5.6963 |
| (0.125, 0.5, 0.167) | 3.8960 | 4.0313 | 4.1224 | 5.6094 | 5.6390 | 5.7167 |
| (0, 0, 0.333) | 3.9432 | 3.9927 | 4.1197 | 5.6748 | 5.6808 | 5.6821 |
| (0, 0.167, 0.333) | 3.9389 | 4.0142 | 4.1186 | 5.6659 | 5.6834 | 5.6929 |
| (0, 0.333, 0.333) | 3.9567 | 4.0416 | 4.1169 | 5.6543 | 5.6830 | 5.7200 |
| (0, 0.5, 0.333) | 3.9846 | 4.0485 | 4.1159 | 5.6492 | 5.6820 | 5.7431 |
| (0.375, 0.333, 0.167) | 3.8845 | 3.9356 | 4.0357 | 5.4949 | 5.5647 | 5.6744 |
| (0.375, 0, 0.333) | 3.8764 | 3.9259 | 4.0353 | 5.4953 | 5.5689 | 5.7141 |
| (0.5, 0.5, 0) | 3.8998 | 3.9309 | 3.9985 | 5.4968 | 5.5344 | 5.6494 |
| (0.25, 0, 0) | 3.8935 | 4.0181 | 4.0312 | 5.5002 | 5.6061 | 5.6637 |
| (0.375, 0.167, 0.333) | 3.8851 | 3.9381 | 4.0397 | 5.5025 | 5.5675 | 5.7107 |
| (0.5, 0.333, 0.333) | 3.8704 | 3.9474 | 4.0368 | 5.5025 | 5.5495 | 5.6975 |
| (0.5, 0.5, 0.167) | 3.9025 | 3.9134 | 4.0220 | 5.5050 | 5.5354 | 5.6626 |
| (0.375, 0.5, 0) | 3.9082 | 3.9411 | 4.0110 | 5.5106 | 5.5451 | 5.6586 |
| (0.25, 0.167, 0) | 3.9136 | 4.0033 | 4.0350 | 5.5124 | 5.5993 | 5.6671 |
| (0.25, 0, 0.167) | 3.8946 | 4.0060 | 4.0421 | 5.5168 | 5.6077 | 5.6783 |
| (0.5, 0, 0.5) | 3.8658 | 3.9711 | 3.9711 | 5.5192 | 5.5192 | 5.7380 |
| (0.375, 0.5, 0.167) | 3.8896 | 3.9468 | 4.0328 | 5.5196 | 5.5474 | 5.6712 |
| (0.375, 0.333, 0.333) | 3.8797 | 3.9660 | 4.0468 | 5.5210 | 5.5610 | 5.7037 |
| (0.5, 0.5, 0.333) | 3.8363 | 3.9641 | 4.0379 | 5.5222 | 5.5372 | 5.6925 |
| (0.5, 0.167, 0.5) | 3.8523 | 3.9837 | 3.9837 | 5.5230 | 5.5230 | 5.7337 |
| (0.25, 0.167, 0.167) | 3.9093 | 3.9960 | 4.0464 | 5.5268 | 5.6022 | 5.6809 |
| (0.125, 0.333, 0.333) | 3.9365 | 4.0499 | 4.0803 | 5.6307 | 5.6474 | 5.7238 |
| (0.5, 0.333, 0.5) | 3.8181 | 4.0061 | 4.0061 | 5.5306 | 5.5306 | 5.7249 |
| (0.125, 0.167, 0.333) | 3.8924 | 4.0311 | 4.0789 | 5.6280 | 5.6519 | 5.7097 |
| (0.125, 0.5, 0.333) | 3.9582 | 4.0591 | 4.0789 | 5.6294 | 5.6472 | 5.7363 |
| (0.125, 0, 0.333) | 3.8855 | 4.0208 | 4.0774 | 5.6246 | 5.6559 | 5.7047 |
| (0, 0.417, 0.417) | 4.0097 | 4.0461 | 4.0760 | 5.6629 | 5.6794 | 5.7482 |
| (0, 0.5, 0.417) | 4.0167 | 4.0496 | 4.0756 | 5.6618 | 5.6789 | 5.7527 |
| (0.5, 0.5, 0.5) | 3.7913 | 4.0161 | 4.0161 | 5.5345 | 5.5345 | 5.7204 |
| (0.375, 0.5, 0.333) | 3.8578 | 3.9826 | 4.0485 | 5.5373 | 5.5510 | 5.7000 |
| (0.375, 0, 0.5) | 3.8818 | 3.9827 | 3.9827 | 5.5377 | 5.5377 | 5.7421 |
| (0.062, 0.417, 0.417) | 4.0000 | 4.0511 | 4.0712 | 5.6564 | 5.6707 | 5.7479 |
| (0.062, 0.5, 0.417) | 4.0058 | 4.0547 | 4.0709 | 5.6554 | 5.6703 | 5.7516 |
| (0.25, 0.333, 0) | 3.9228 | 4.0035 | 4.0251 | 5.5398 | 5.5846 | 5.6762 |
| (0.375, 0.167, 0.5) | 3.8705 | 3.9954 | 3.9954 | 5.5407 | 5.5407 | 5.7388 |
| (0.375, 0.333, 0.5) | 3.8449 | 4.0181 | 4.0181 | 5.5465 | 5.5465 | 5.7317 |
| (0.25, 0.5, 0.333) | 3.8847 | 4.0153 | 4.0629 | 5.5837 | 5.5874 | 5.7185 |
| (0.375, 0.5, 0.5) | 3.8290 | 4.0287 | 4.0287 | 5.5495 | 5.5495 | 5.7282 |
| (0.25, 0.333, 0.167) | 3.9148 | 3.9981 | 4.0446 | 5.5498 | 5.5896 | 5.6879 |
| (0.25, 0.333, 0.333) | 3.8862 | 4.0022 | 4.0594 | 5.5721 | 5.5962 | 5.7163 |
| (0.125, 0.5, 0.5) | 3.9561 | 4.0582 | 4.0582 | 5.6450 | 5.6450 | 5.7588 |
| (0.25, 0, 0.333) | 3.8911 | 3.9813 | 4.0388 | 5.5541 | 5.6060 | 5.7127 |
| (0.062, 0.5, 0.5) | 4.0016 | 4.0517 | 4.0517 | 5.6646 | 5.6646 | 5.7610 |
| (0.25, 0.167, 0.333) | 3.8916 | 3.9843 | 4.0474 | 5.5595 | 5.6033 | 5.7136 |
| (0.25, 0.5, 0) | 3.9196 | 4.0091 | 4.0177 | 5.5600 | 5.5712 | 5.6833 |
| (0.25, 0.5, 0.5) | 3.8361 | 4.0492 | 4.0492 | 5.5917 | 5.5917 | 5.7455 |
| (0.062, 0.417, 0.5) | 4.0002 | 4.0486 | 4.0486 | 5.6653 | 5.6653 | 5.7604 |
| (0.125, 0.333, 0.5) | 3.9503 | 4.0472 | 4.0472 | 5.6469 | 5.6469 | 5.7578 |
| (0.25, 0.5, 0.167) | 3.9139 | 4.0040 | 4.0412 | 5.5682 | 5.5769 | 5.6933 |
| (0, 0, 0.5) | 3.9366 | 4.0409 | 4.0409 | 5.6852 | 5.6852 | 5.7511 |
| (0, 0.5, 0.5) | 4.0280 | 4.0389 | 4.0389 | 5.6719 | 5.6719 | 5.7613 |
| (0, 0.167, 0.5) | 3.9673 | 4.0379 | 4.0379 | 5.6820 | 5.6820 | 5.7538 |
| (0.25, 0.333, 0.5) | 3.8379 | 4.0377 | 4.0377 | 5.5911 | 5.5911 | 5.7469 |
| (0, 0.417, 0.5) | 4.0289 | 4.0334 | 4.0334 | 5.6729 | 5.6729 | 5.7606 |
| (0, 0.333, 0.5) | 4.0178 | 4.0315 | 4.0315 | 5.6754 | 5.6754 | 5.7589 |
| (0.125, 0.167, 0.5) | 3.9267 | 4.0311 | 4.0311 | 5.6503 | 5.6503 | 5.7557 |
| (0.125, 0, 0.5) | 3.9073 | 4.0265 | 4.0265 | 5.6519 | 5.6519 | 5.7547 |
| (0.25, 0, 0.5) | 3.8539 | 4.0031 | 4.0031 | 5.5889 | 5.5889 | 5.7510 |
| (0.25, 0.167, 0.5) | 3.8463 | 4.0146 | 4.0146 | 5.5897 | 5.5897 | 5.7497 |

BoltzTraP2 returned 4.1944 eV for the valence band's top and 5.4152 eV for the conduction band's bottom. Their difference is a gap of 1.221 eV, against 0.645 eV in the run that relaxed the cell, which had rVV10 and other settings, and no Hubbard term. The gap is left as it is, with no hybrid's correction.

A series can swing between its points, so 40 further k-points beside the edges were calculated and kept out of the fit:

| k | V1 calculated | V1 fitted | C1 calculated | C1 fitted |
| --- | --- | --- | --- | --- |
| (0.009, −0.005, 0.007) | 4.1941 | 4.1941 | 5.5976 | 5.5976 |
| (0.006, 0.026, −0.019) | 4.1939 | 4.1939 | 5.5985 | 5.5988 |
| (−0.024, 0.016, 0.047) | 4.1906 | 4.1907 | 5.5985 | 5.5988 |
| (−0.044, 0.068, −0.038) | 4.1863 | 4.1870 | 5.5977 | 5.5996 |
| (0.009, −0.005, 0.174) | 4.1714 | 4.1718 | 5.6239 | 5.6242 |
| (0.006, 0.026, 0.148) | 4.1775 | 4.1772 | 5.6175 | 5.6179 |
| (−0.024, 0.016, 0.214) | 4.1591 | 4.1612 | 5.6343 | 5.6359 |
| (−0.044, 0.068, 0.129) | 4.1748 | 4.1748 | 5.6102 | 5.6128 |
| (0.009, 0.162, 0.007) | 4.1926 | 4.1927 | 5.6175 | 5.6182 |
| (0.006, 0.193, −0.019) | 4.1921 | 4.1919 | 5.6258 | 5.6220 |
| (−0.024, 0.183, 0.047) | 4.1891 | 4.1889 | 5.6222 | 5.6212 |
| (−0.044, 0.235, −0.038) | 4.1842 | 4.1844 | 5.6232 | 5.6204 |
| (0.009, 0.329, 0.007) | 4.1902 | 4.1902 | 5.6202 | 5.6203 |
| (0.006, 0.359, −0.019) | 4.1898 | 4.1905 | 5.6183 | 5.6184 |
| (−0.024, 0.349, 0.047) | 4.1868 | 4.1877 | 5.6192 | 5.6194 |
| (−0.044, 0.401, −0.038) | 4.1823 | 4.1849 | 5.6147 | 5.6150 |
| (0.009, 0.495, 0.007) | 4.1889 | 4.1890 | 5.6136 | 5.6136 |
| (0.006, −0.474, −0.019) | 4.1888 | 4.1893 | 5.6139 | 5.6138 |
| (−0.024, −0.484, 0.047) | 4.1858 | 4.1869 | 5.6141 | 5.6140 |
| (−0.044, −0.432, −0.038) | 4.1820 | 4.1847 | 5.6134 | 5.6137 |
| (0.384, −0.005, 0.007) | 4.0297 | 4.0308 | 5.4365 | 5.4365 |
| (0.381, 0.026, −0.019) | 4.0299 | 4.0305 | 5.4379 | 5.4379 |
| (0.351, 0.016, 0.047) | 4.0328 | 4.0284 | 5.4508 | 5.4511 |
| (0.331, 0.068, −0.038) | 4.0320 | 4.0247 | 5.4612 | 5.4618 |
| (−0.491, −0.005, 0.007) | 4.0255 | 4.0255 | 5.4153 | 5.4154 |
| (−0.493, 0.026, −0.019) | 4.0256 | 4.0255 | 5.4158 | 5.4159 |
| (0.476, 0.016, 0.047) | 4.0275 | 4.0275 | 5.4177 | 5.4180 |
| (0.456, 0.068, −0.038) | 4.0263 | 4.0274 | 5.4215 | 5.4218 |
| (−0.491, −0.005, 0.174) | 4.0396 | 4.0400 | 5.4335 | 5.4333 |
| (−0.493, 0.026, 0.148) | 4.0374 | 4.0368 | 5.4289 | 5.4294 |
| (0.476, 0.016, 0.214) | 4.0411 | 4.0443 | 5.4429 | 5.4413 |
| (0.456, 0.068, 0.129) | 4.0356 | 4.0358 | 5.4306 | 5.4312 |
| (−0.491, 0.162, 0.007) | 4.0194 | 4.0195 | 5.4276 | 5.4276 |
| (−0.493, 0.193, −0.019) | 4.0174 | 4.0173 | 5.4327 | 5.4324 |
| (0.476, 0.183, 0.047) | 4.0202 | 4.0201 | 5.4329 | 5.4329 |
| (0.456, 0.235, −0.038) | 4.0160 | 4.0168 | 5.4441 | 5.4436 |
| (−0.491, 0.162, 0.174) | 4.0363 | 4.0367 | 5.4442 | 5.4441 |
| (−0.493, 0.193, 0.148) | 4.0321 | 4.0313 | 5.4444 | 5.4444 |
| (0.476, 0.183, 0.214) | 4.0387 | 4.0413 | 5.4557 | 5.4541 |
| (0.456, 0.235, 0.129) | 4.0280 | 4.0279 | 5.4519 | 5.4517 |

Over all the bands, weighted by how near each level is to its edge, the root mean square miss is 1.7 meV. The series doesn't overshoot the calculated edges.

### Valleys and band edges

A valley is a minimum of a band's distance from the gap. Minima with a barrier of under 15 meV between them count as one valley, which is placed at a point of symmetry if it holds one, and its depth is that of its lowest point. These lie within 0.3 eV of their edge. Copies are those that symmetry makes, less any that are joined in that way, and more copies or bands hold more carriers at the same energy. Each band here holds one electron to a cell, since the two spins are counted apart.

| Carriers | k | Depth (eV) | Copies | Bands |
| --- | --- | --- | --- | --- |
| holes | (0, 0, 0) | 0.000 | 1 | 1 |
| holes | (0, 0.5, 0.5) | 0.165 | 1 | 1 |
| electrons | (0.5, 0, 0) | 0.000 | 1 | 1 |
| electrons | (0.5, 0, 0.5) | 0.104 | 1 | 1 |
| electrons | (0.5, 0.5, 0) | 0.234 | 1 | 1 |

The highest valence band is 0.22 eV wide among the calculated points, and the lowest conduction band 0.27 eV.

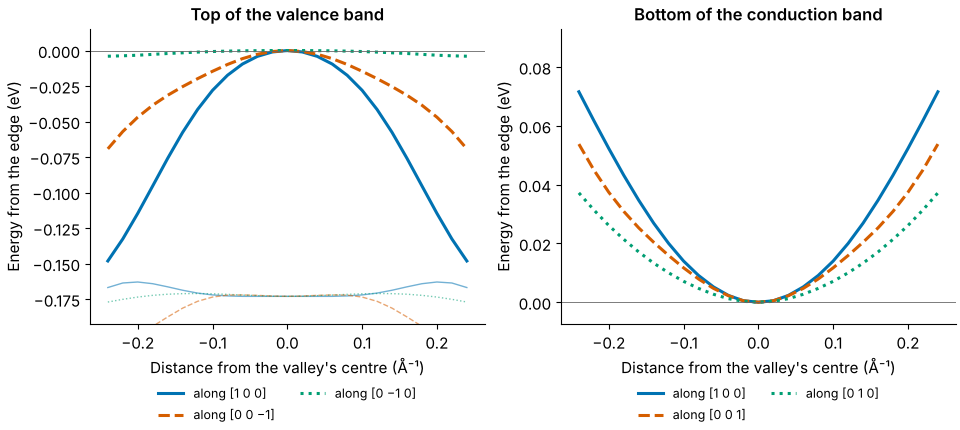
The interpolated bands of ErCrInO5 (F1) near each edge, in r²SCAN+U, along the three principal axes of that side's conductivity. Thick lines are the band at the edge, and thin ones any of the next three that come into view. The two panels have their own scales.

The band at the holes' edge, in eV from that edge, through k = (0, 0, 0):

| Distance (Å⁻¹) | Along [1 0 0] | Along [0 0 −1] | Along [0 −1 0] |
| --- | --- | --- | --- |
| −0.24 | −0.1481 | −0.0692 | −0.0040 |
| −0.22 | −0.1326 | −0.0570 | −0.0037 |
| −0.20 | −0.1146 | −0.0469 | −0.0033 |
| −0.18 | −0.0953 | −0.0385 | −0.0027 |
| −0.16 | −0.0759 | −0.0315 | −0.0021 |
| −0.14 | −0.0576 | −0.0254 | −0.0016 |
| −0.12 | −0.0415 | −0.0198 | −0.0011 |
| −0.10 | −0.0280 | −0.0146 | −0.0007 |
| −0.08 | −0.0174 | −0.0098 | −0.0004 |
| −0.06 | −0.0095 | −0.0057 | −0.0002 |
| −0.04 | −0.0041 | −0.0026 | −0.0001 |
| −0.02 | −0.0010 | −0.0007 | 0.0000 |
| 0.00 | 0.0000 | 0.0000 | 0.0000 |
| 0.02 | −0.0010 | −0.0007 | 0.0000 |
| 0.04 | −0.0041 | −0.0026 | −0.0001 |
| 0.06 | −0.0095 | −0.0057 | −0.0002 |
| 0.08 | −0.0174 | −0.0098 | −0.0004 |
| 0.10 | −0.0280 | −0.0146 | −0.0007 |
| 0.12 | −0.0415 | −0.0198 | −0.0011 |
| 0.14 | −0.0576 | −0.0254 | −0.0016 |
| 0.16 | −0.0759 | −0.0315 | −0.0021 |
| 0.18 | −0.0953 | −0.0385 | −0.0027 |
| 0.20 | −0.1146 | −0.0469 | −0.0033 |
| 0.22 | −0.1326 | −0.0570 | −0.0037 |
| 0.24 | −0.1481 | −0.0692 | −0.0040 |

Its rise is its mean move away from the gap at ±0.04 Å⁻¹, and a parabola has m/mₑ = 3.81 eV Å² × k² over that rise. These masses are the fitted series' at this one point, and the next section's average over all the warm carriers.

| Along | Rise (meV) | Mass (mₑ) |
| --- | --- | --- |
| [1 0 0] | 4.10 | 1.5 |
| [0 0 −1] | 2.60 | 2.3 |
| [0 −1 0] | 0.10 | flat |

The band at the electrons' edge, in eV from that edge, through k = (0.5, 0, 0):

| Distance (Å⁻¹) | Along [1 0 0] | Along [0 0 1] | Along [0 1 0] |
| --- | --- | --- | --- |
| −0.24 | 0.0716 | 0.0538 | 0.0372 |
| −0.22 | 0.0618 | 0.0450 | 0.0314 |
| −0.20 | 0.0523 | 0.0374 | 0.0261 |
| −0.18 | 0.0432 | 0.0309 | 0.0214 |
| −0.16 | 0.0347 | 0.0253 | 0.0171 |
| −0.14 | 0.0269 | 0.0204 | 0.0133 |
| −0.12 | 0.0200 | 0.0159 | 0.0100 |
| −0.10 | 0.0140 | 0.0117 | 0.0071 |
| −0.08 | 0.0091 | 0.0079 | 0.0047 |
| −0.06 | 0.0052 | 0.0047 | 0.0027 |
| −0.04 | 0.0023 | 0.0022 | 0.0012 |
| −0.02 | 0.0005 | 0.0005 | 0.0003 |
| 0.00 | 0.0000 | 0.0000 | 0.0000 |
| 0.02 | 0.0005 | 0.0005 | 0.0003 |
| 0.04 | 0.0023 | 0.0022 | 0.0012 |
| 0.06 | 0.0052 | 0.0047 | 0.0027 |
| 0.08 | 0.0091 | 0.0079 | 0.0047 |
| 0.10 | 0.0140 | 0.0117 | 0.0071 |
| 0.12 | 0.0200 | 0.0159 | 0.0100 |
| 0.14 | 0.0269 | 0.0204 | 0.0133 |
| 0.16 | 0.0347 | 0.0253 | 0.0171 |
| 0.18 | 0.0432 | 0.0309 | 0.0214 |
| 0.20 | 0.0523 | 0.0374 | 0.0261 |
| 0.22 | 0.0618 | 0.0450 | 0.0314 |
| 0.24 | 0.0716 | 0.0538 | 0.0372 |

Its rises and masses are found in the same way. A rise that is smaller than the fit's miss gives only a rough mass.

| Along | Rise (meV) | Mass (mₑ) |
| --- | --- | --- |
| [1 0 0] | 2.30 | 2.7 |
| [0 0 1] | 2.20 | 2.8 |
| [0 1 0] | 1.20 | 5.1 |

### Effective masses

The mass that counts for conduction averages over every valley and band that the carriers occupy. With one time τ between collisions, σ = ne²τ/m, so the calculated σ/τ and n give the tensor 1/m without any knowledge of τ.

For holes at 300 K, BoltzTraP2 returned these densities and conductivities, with σ/τ in 10¹⁶ S/(m s):

| Fermi level into the band (eV) | Holes per cm³ | xx | xy | xz | yy | yz | zz |
| --- | --- | --- | --- | --- | --- | --- | --- |
| −0.240 | 1.29×10¹⁶ | 0.0241 | 0.0000 | 0.0000 | 0.0001 | 0.0000 | 0.0109 |
| −0.220 | 2.80×10¹⁶ | 0.0523 | 0.0000 | 0.0000 | 0.0002 | 0.0000 | 0.0236 |
| −0.200 | 6.07×10¹⁶ | 0.1133 | 0.0000 | 0.0000 | 0.0005 | 0.0000 | 0.0512 |
| −0.180 | 1.32×10¹⁷ | 0.2455 | 0.0000 | 0.0000 | 0.0010 | 0.0000 | 0.1109 |
| −0.160 | 2.85×10¹⁷ | 0.5319 | 0.0000 | 0.0000 | 0.0022 | 0.0000 | 0.2403 |
| −0.140 | 6.17×10¹⁷ | 1.1516 | 0.0000 | 0.0000 | 0.0048 | 0.0000 | 0.5203 |
| −0.120 | 1.33×10¹⁸ | 2.4901 | 0.0000 | 0.0000 | 0.0104 | 0.0000 | 1.1252 |
| −0.100 | 2.88×10¹⁸ | 5.3689 | 0.0000 | 0.0000 | 0.0225 | 0.0000 | 2.4261 |
| −0.080 | 6.18×10¹⁸ | 11.5057 | 0.0000 | 0.0000 | 0.0483 | 0.0000 | 5.2001 |
| −0.060 | 1.31×10¹⁹ | 24.3465 | 0.0000 | 0.0000 | 0.1028 | 0.0000 | 11.0078 |
| −0.040 | 2.72×10¹⁹ | 50.2282 | 0.0000 | 0.0000 | 0.2154 | 0.0000 | 22.7334 |
| −0.020 | 5.42×10¹⁹ | 98.8752 | 0.0000 | 0.0000 | 0.4397 | 0.0000 | 44.8812 |

Between those rows, the 1.0×10¹⁷ holes per cm³ of a net doping of 10¹⁷ have this σ/τ, in the same unit:

```
    0.186647     0.000000     0.000000
    0.000000     0.000779     0.000000
    0.000000     0.000000     0.084333
```

Dividing by ne²/mₑ = 0.2818, also in that unit, gives 1/m in 1/mₑ:

```
    0.66235     0.00000     0.00000
    0.00000     0.00277     0.00000
    0.00000     0.00000     0.29927
```

Its principal masses are 1.5 along [1 0 0], 3.3 along [0 0 1] and over 30 along [0 1 0]. The conductivity mass of grains side by side is their harmonic mean, 3.11 mₑ. The Fermi level lies 0.187 eV from the edge, inside the gap, where one parabolic band of free electrons would hold 1.81×10¹⁶ per cm³. The density-of-states mass is therefore (1.00×10¹⁷/1.81×10¹⁶)^(2/3) = 3.13 mₑ.

With four different tenths of the k-points left out of the fit, though never the two at the edges, the conductivity mass is 3.109, 3.119, 3.088 and 3.176. Its largest change, 0.065 mₑ, is taken as the error from the sampling.

For electrons at 300 K, BoltzTraP2 returned these densities and conductivities, with σ/τ in 10¹⁶ S/(m s):

| Fermi level into the band (eV) | Electrons per cm³ | xx | xy | xz | yy | yz | zz |
| --- | --- | --- | --- | --- | --- | --- | --- |
| −0.241 | 1.03×10¹⁶ | 0.0086 | 0.0000 | 0.0000 | 0.0031 | 0.0000 | 0.0054 |
| −0.221 | 2.23×10¹⁶ | 0.0187 | 0.0000 | 0.0000 | 0.0068 | 0.0000 | 0.0118 |
| −0.201 | 4.83×10¹⁶ | 0.0405 | 0.0000 | 0.0000 | 0.0147 | 0.0000 | 0.0255 |
| −0.181 | 1.05×10¹⁷ | 0.0877 | 0.0000 | 0.0000 | 0.0319 | 0.0000 | 0.0553 |
| −0.161 | 2.27×10¹⁷ | 0.1901 | 0.0000 | 0.0000 | 0.0691 | 0.0000 | 0.1198 |
| −0.141 | 4.92×10¹⁷ | 0.4118 | 0.0000 | 0.0000 | 0.1496 | 0.0000 | 0.2594 |
| −0.121 | 1.06×10¹⁸ | 0.8911 | 0.0000 | 0.0000 | 0.3235 | 0.0000 | 0.5611 |
| −0.101 | 2.30×10¹⁸ | 1.9245 | 0.0000 | 0.0000 | 0.6980 | 0.0000 | 1.2114 |
| −0.081 | 4.95×10¹⁸ | 4.1389 | 0.0000 | 0.0000 | 1.4984 | 0.0000 | 2.6029 |
| −0.061 | 1.06×10¹⁹ | 8.8234 | 0.0000 | 0.0000 | 3.1816 | 0.0000 | 5.5384 |
| −0.041 | 2.23×10¹⁹ | 18.4819 | 0.0000 | 0.0000 | 6.6088 | 0.0000 | 11.5560 |
| −0.021 | 4.55×10¹⁹ | 37.4662 | 0.0000 | 0.0000 | 13.1724 | 0.0000 | 23.2493 |
| −0.001 | 8.89×10¹⁹ | 71.9781 | 0.0000 | 0.0000 | 24.4956 | 0.0000 | 44.0500 |

Between those rows, the 1.0×10¹⁷ electrons per cm³ of a net doping of 10¹⁷ have this σ/τ, in the same unit:

```
    0.083764     0.000000     0.000000
    0.000000     0.030429     0.000000
    0.000000     0.000000     0.052765
```

Dividing by ne²/mₑ = 0.2818, also in that unit, gives 1/m in 1/mₑ:

```
    0.29725     0.00000     0.00000
    0.00000     0.10798     0.00000
    0.00000     0.00000     0.18725
```

Its principal masses are 3.4 along [1 0 0], 5.3 along [0 0 1] and 9.3 along [0 1 0]. The conductivity mass of grains side by side is their harmonic mean, 5.06 mₑ. The Fermi level lies 0.182 eV from the edge, inside the gap, where one parabolic band of free electrons would hold 2.19×10¹⁶ per cm³. The density-of-states mass is therefore (1.00×10¹⁷/2.19×10¹⁶)^(2/3) = 2.75 mₑ.

With four different tenths of the k-points left out of the fit, though never the two at the edges, the conductivity mass is 5.067, 5.053, 5.040 and 5.053. Its largest change, 0.023 mₑ, is taken as the error from the sampling. BoltzTraP2's four fits and sums, for both carriers, took 23 s on 4 CPUs (AMD EPYC).

Hotter carriers reach further from the edge, where a band is no longer a parabola and other valleys begin:

| Carriers | T (K) | Lightest | Middle | Heaviest | Conductivity mass | Density-of-states mass |
| --- | --- | --- | --- | --- | --- | --- |
| holes | 300 | 1.51 | 3.34 | over 30 | 3.11 | 3.13 |
| holes | 600 | 2.84 | 5.18 | over 30 | 5.42 | 3.37 |
| holes | 900 | 4.75 | 7.63 | over 30 | 8.54 | 3.73 |
| electrons | 300 | 3.36 | 5.34 | 9.26 | 5.06 | 2.75 |
| electrons | 600 | 5.03 | 10.1 | 21.3 | 8.71 | 3.38 |
| electrons | 900 | 7.43 | 16.2 | over 30 | 13.5 | 3.74 |

### Polarons

A carrier in a polar crystal polarises the ions round it, and drags that cloud along. The coupling comes from the gap between the electronic permittivity ε∞ and the static one ε₀, which were calculated with the infrared response:

```
    5.044     0.000     0.000
    0.000     4.142     0.000
    0.000     0.000     4.669
```

```
   26.764     0.000     0.000
    0.000    14.241     0.000
    0.000     0.000    14.546
```

For long waves along x, y and z the longitudinal modes are the zeros of ε(ω), and each contributes a part of 1/ε∞ − 1/ε₀, here divided by three for the mean over the directions. The strongest are:

| Wave along | Energy (meV) | Frequency (THz) | Part of 1/ε∞ − 1/ε₀ |
| --- | --- | --- | --- |
| x | 87.4 | 21.13 | 0.0370 |
| z | 94.1 | 22.75 | 0.0226 |
| y | 91.4 | 22.11 | 0.0161 |
| y | 48.5 | 11.74 | 0.0093 |
| y | 87.9 | 21.26 | 0.0059 |
| y | 32.0 | 7.73 | 0.0057 |
| z | 32.8 | 7.94 | 0.0052 |
| y | 85.6 | 20.70 | 0.0050 |
| z | 82.7 | 20.00 | 0.0038 |
| z | 87.2 | 21.10 | 0.0037 |
| x | 22.0 | 5.33 | 0.0037 |
| y | 9.4 | 2.27 | 0.0031 |
| y | 83.4 | 20.17 | 0.0022 |
| x | 29.4 | 7.12 | 0.0022 |
| y | 64.2 | 15.53 | 0.0021 |
| z | 38.7 | 9.35 | 0.0019 |
| z | 61.1 | 14.78 | 0.0017 |
| y | 74.5 | 18.01 | 0.0016 |
| x | 26.3 | 6.35 | 0.0016 |
| z | 64.3 | 15.56 | 0.0016 |
| x | 56.6 | 13.67 | 0.0015 |
| x | 59.9 | 14.49 | 0.0014 |
| z | 64.6 | 15.62 | 0.0013 |
| x | 70.6 | 17.08 | 0.0013 |
| z | 23.4 | 5.66 | 0.0012 |
| y | 46.1 | 11.15 | 0.0012 |
| x | 72.9 | 17.64 | 0.0011 |
| x | 16.0 | 3.88 | 0.0010 |
| x | 17.1 | 4.13 | 0.0010 |
| x | 82.4 | 19.91 | 0.0010 |

All of them add up to 0.1592. They are replaced by the one phonon that a slow carrier would absorb as often, which is 54.3 meV at 300 K.

For holes, with their conductivity mass at 300 K, Fröhlich's coupling is α = (1/ε∞ − 1/ε₀) √(m Ry/ħω) = 0.1592 × √(3.11 × 13.606/0.0543) = 4.44. Feynman's model ties the carrier by a spring to a second particle that stands for the cloud, and chooses its two frequencies v and w, in units of ω, to make the energy least. At 0 K they are 3.81 and 2.27, which binds the polaron by 259 meV. At 300 K the free energy is least for 5.72 and 2.65. The length √(ħ/mω) is 6.7 Å, so the radius is 6.7 × √(3v/(2(v² − w²))) = 3.9 Å. That is under 5 Å, no more than a few bonds, so the continuum fails: its binding isn't to be believed, and its mass and mobility aren't given. Such a carrier is likely to trap itself on one site and move by hopping.

For electrons, with their conductivity mass at 300 K, Fröhlich's coupling is α = (1/ε∞ − 1/ε₀) √(m Ry/ħω) = 0.1592 × √(5.06 × 13.606/0.0543) = 5.67. Feynman's model ties the carrier by a spring to a second particle that stands for the cloud, and chooses its two frequencies v and w, in units of ω, to make the energy least. At 0 K they are 4.42 and 1.97, which binds the polaron by 341 meV. At 300 K the free energy is least for 6.91 and 2.31. The length √(ħ/mω) is 5.3 Å, so the radius is 5.3 × √(3v/(2(v² − w²))) = 2.6 Å. That is under 5 Å, no more than a few bonds, so the continuum fails: its binding isn't to be believed, and its mass and mobility aren't given. Such a carrier is likely to trap itself on one site and move by hopping.

| Carriers | T (K) | Phonon (meV) | α | v | w | Radius (Å) |
| --- | --- | --- | --- | --- | --- | --- |
| holes | 300 | 54.3 | 4.44 | 5.72 | 2.65 | 3.9 |
| holes | 600 | 58.4 | 4.28 | 8.37 | 4.77 | 3.3 |
| holes | 900 | 59.1 | 4.26 | 11.33 | 7.20 | 3.0 |
| electrons | 300 | 54.3 | 5.67 | 6.91 | 2.31 | 2.6 |
| electrons | 600 | 58.4 | 5.47 | 9.44 | 4.33 | 2.3 |
| electrons | 900 | 59.1 | 5.44 | 12.41 | 6.69 | 2.1 |

The model takes one round, parabolic band, with its mass at 300 K in every row, and one phonon, and leaves out the short-range pull of the lattice, which can trap a carrier even where the radius is large.

### The undoped crystal, and its dopants

A band holds carriers as N = 2(m kT/2πħ²)^(3/2) levels at its edge would, with m the density-of-states mass above. Heat then excites nᵢ = √(N_c N_v) exp(−E_g/2kT) of each kind. The gap is 1.221 eV, as these bands have it, and is kept at its value for atoms at rest.

| T (K) | N_c (per cm³) | N_v (per cm³) | E_g/2kT | nᵢ (per cm³) | Fermi level above the valence top (eV) |
| --- | --- | --- | --- | --- | --- |
| 300 | 1.14×10²⁰ | 1.39×10²⁰ | 23.61 | 7.02×10⁹ | 0.613 |
| 600 | 4.42×10²⁰ | 4.38×10²⁰ | 11.81 | 3.28×10¹⁵ | 0.610 |
| 900 | 9.41×10²⁰ | 9.37×10²⁰ | 7.87 | 3.59×10¹⁷ | 0.610 |

A singly charged acceptor that kept the band's shape would hold one of its holes as a hydrogen atom does. With the mean static permittivity of 18.52, it is bound by 13.606 eV × 3.11/18.52² = 123 meV, at a radius of 0.529 Å × 18.52/3.11 = 3.1 Å. That is under 5 Å, too small for this picture, so the real level depends on the dopant and is likely to be deep.

A singly charged donor that kept the band's shape would hold one of its electrons as a hydrogen atom does. With the mean static permittivity of 18.52, it is bound by 13.606 eV × 5.06/18.52² = 201 meV, at a radius of 0.529 Å × 18.52/5.06 = 1.9 Å. That is under 5 Å, too small for this picture, so the real level depends on the dopant and is likely to be deep.

### Limits

A mass's error bar is its largest change when a tenth of the k-points is left out of the fit. That covers the sampling alone, and not the functional or the model. Any open shell's filling is the one in which the run settled, and wasn't compared with others. The 4f electrons are held in the core, so their levels and moments, which may trap or scatter carriers, are left out. No Boltzmann mobility is given. Moments that heat has disordered would scatter the carriers and change their bands, which this calculation leaves out. Whether the crystal can be doped is a question for its defects.
